# The melt: density, structure, diffusion, conductivity and viscosity: PoGeO3, polymorph S7

The nominal charges in PoGeO3 are Po +2, Ge +4 and O -2.

Classical molecular dynamics of the melt in the open learned potential PET-MAD (pet-mad-s v1.6.0), which learned r²SCAN, with diffusion from mean squared displacements and viscosity from the Green–Kubo relation. A melt has no memory of a polymorph, so this holds for the composition. The box holds 160 atoms for 41 ps, so the melt cannot part into two liquids or lose a gas as a real one might, and diffusion in so small a box is somewhat too slow. The nuclei are classical, and the potential has no explicit electrons. PET-MAD has no spin–orbit coupling, and no bar covers that. The atomic mass is taken as 209 for Po, and the heat and damage of radioactive decay are left out.

A box of 160 atoms was melted at 1960 K and drawn out into a cube. Copies were run at 1.05, 1.2 and 1.35 times 1670 K, from which a slab of polymorph S7 showed signs of melting beside its melt in the runs on the crystal. The melting point may lie well below that. Each settled for 6 ps and was measured for 10 ps at zero pressure, and then ran for 25 ps at its mean volume with a weak thermostat. The time step was 2 fs.

A run is left out if it swelled to over 2.5 times the volume of the crystal at rest, as when something boils off, or if its volume drifted steadily by over 6% from the first three tenths of the measured stretch to the last three. So is any run hotter than one that swelled.

| T (K) | Volume over the crystal's | Drift (%) | Kept |
| --- | --- | --- | --- |
| 1750 | 1.43 ± 0.01 | 1.2 | yes |
| 2000 | 1.43 ± 0.03 | 4.5 | yes |
| 2250 | 1.54 ± 0.05 | -7.5 | no |

At 2000 K the volume still changed by over 3%, so the values there are rough.

## Density and heat capacity

The enthalpy is measured from the crystal at rest, whose volume is 14.19 Å³ per atom. Errors are from five blocks, and are doubled, since a melt's blocks are correlated. The density is 1.66054 × 65.922/V, where 65.922 is the mean atomic mass.

| T set (K) | T found (K) | Enthalpy (meV/atom) | V (Å³/atom) | Density (g/cm³) |
| --- | --- | --- | --- | --- |
| 1750 | 1755 | 579.4 ± 2.3 | 20.34 ± 0.19 | 5.382 ± 0.049 |
| 2000 | 2048 | 726.8 ± 14.5 | 20.32 ± 0.41 | 5.388 ± 0.108 |

A melt that is still settling, or boiling, shows a drift. These are successive tenths of each measured stretch, as the enthalpy and V.

| Tenth | 1750 K | 2000 K |
| --- | --- | --- |
| 1 | 578.4, 20.25 | 691.3, 20.01 |
| 2 | 578.4, 20.18 | 715.3, 19.69 |
| 3 | 582.6, 20.40 | 740.5, 20.05 |
| 4 | 578.2, 20.22 | 733.1, 20.03 |
| 5 | 581.3, 20.21 | 725.3, 19.67 |
| 6 | 585.3, 19.96 | 710.1, 20.50 |
| 7 | 571.5, 20.64 | 741.1, 20.78 |
| 8 | 585.8, 20.40 | 746.0, 20.84 |
| 9 | 599.1, 20.83 | 758.6, 20.80 |
| 10 | 553.5, 20.33 | 707.2, 20.80 |

A straight line's slope is Σ (T − T̄) y / Σ (T − T̄)², with the temperatures found, and its error is from the points' errors or their scatter, whichever is larger. With y = ln V the expansion is -0.18/42924 = -4 ± 75 × 10⁻⁶/K, and with y the enthalpy the heat capacity is 21600/42924 = 0.5032 meV/K per atom, or 5.84 ± 0.58 k.

## Structure

g(r) is the density of one element's atoms at a distance r from another's, over their mean density. It was gathered in steps of 0.05 Å, and is printed in steps of 0.1 Å from the first that isn't empty.

At 1750 K:

| r (Å) | O–O | O–Ge | O–Po | Ge–Ge | Ge–Po | Po–Po |
| --- | --- | --- | --- | --- | --- | --- |
| 1.45 | 0 | 0.01 | 0 | 0 | 0 | 0 |
| 1.55 | 0 | 0.37 | 0 | 0 | 0 | 0 |
| 1.65 | 0 | 6.21 | 0 | 0 | 0 | 0 |
| 1.75 | 0 | 14.21 | 0.01 | 0 | 0 | 0 |
| 1.85 | 0 | 9.36 | 0.25 | 0 | 0 | 0 |
| 1.95 | 0 | 2.92 | 1.39 | 0 | 0 | 0 |
| 2.05 | 0 | 0.69 | 2.69 | 0 | 0 | 0 |
| 2.15 | 0.02 | 0.17 | 2.68 | 0 | 0 | 0 |
| 2.25 | 0.05 | 0.08 | 1.97 | 0 | 0 | 0 |
| 2.35 | 0.22 | 0.06 | 1.40 | 0.01 | 0 | 0 |
| 2.45 | 0.65 | 0.06 | 0.94 | 0 | 0.01 | 0 |
| 2.55 | 1.26 | 0.06 | 0.75 | 0.07 | 0.02 | 0 |
| 2.65 | 2.11 | 0.06 | 0.54 | 0.19 | 0.02 | 0.11 |
| 2.75 | 2.66 | 0.14 | 0.52 | 0.32 | 0.04 | 0.80 |
| 2.85 | 3.17 | 0.17 | 0.57 | 1.04 | 0.05 | 1.20 |
| 2.95 | 2.89 | 0.25 | 0.52 | 2.38 | 0.20 | 1.97 |
| 3.05 | 2.37 | 0.31 | 0.55 | 3.49 | 0.47 | 1.94 |
| 3.15 | 1.65 | 0.45 | 0.60 | 4.24 | 0.57 | 1.60 |
| 3.25 | 1.20 | 0.54 | 0.65 | 3.77 | 1.05 | 1.65 |
| 3.35 | 0.91 | 0.71 | 0.65 | 3.03 | 1.40 | 1.42 |
| 3.45 | 0.72 | 0.86 | 0.74 | 1.66 | 1.65 | 1.50 |
| 3.55 | 0.69 | 0.91 | 0.73 | 0.70 | 1.66 | 1.35 |
| 3.65 | 0.65 | 1.03 | 0.81 | 0.34 | 1.61 | 1.17 |
| 3.75 | 0.61 | 1.11 | 0.84 | 0.22 | 1.48 | 1.40 |
| 3.85 | 0.61 | 1.12 | 0.89 | 0.17 | 1.32 | 1.21 |
| 3.95 | 0.63 | 1.27 | 0.90 | 0.23 | 1.08 | 1.38 |
| 4.05 | 0.64 | 1.38 | 0.93 | 0.19 | 1.01 | 1.46 |
| 4.15 | 0.69 | 1.48 | 0.94 | 0.27 | 0.97 | 1.39 |
| 4.25 | 0.75 | 1.61 | 1.02 | 0.51 | 0.92 | 1.22 |
| 4.35 | 0.78 | 1.64 | 1.05 | 0.53 | 0.93 | 1.28 |
| 4.45 | 0.84 | 1.54 | 1.09 | 0.68 | 0.87 | 1.07 |
| 4.55 | 0.89 | 1.42 | 1.10 | 0.68 | 0.96 | 1.00 |
| 4.65 | 0.93 | 1.22 | 1.08 | 0.76 | 0.96 | 1.08 |
| 4.75 | 1.01 | 0.98 | 1.17 | 0.91 | 0.89 | 0.95 |
| 4.85 | 1.08 | 0.87 | 1.11 | 0.89 | 0.89 | 0.95 |
| 4.95 | 1.10 | 0.76 | 1.10 | 0.92 | 0.87 | 0.94 |
| 5.05 | 1.17 | 0.71 | 1.07 | 1.06 | 0.93 | 0.94 |
| 5.15 | 1.23 | 0.69 | 1.02 | 1.10 | 0.96 | 0.97 |
| 5.25 | 1.22 | 0.75 | 0.98 | 1.14 | 1.00 | 0.88 |
| 5.35 | 1.22 | 0.76 | 0.92 | 1.10 | 1.01 | 0.88 |
| 5.45 | 1.20 | 0.78 | 0.94 | 1.23 | 1.00 | 0.95 |
| 5.55 | 1.15 | 0.85 | 0.96 | 1.20 | 1.01 | 0.82 |
| 5.65 | 1.12 | 0.87 | 0.92 | 1.21 | 1.00 | 0.87 |
| 5.75 | 1.09 | 0.93 | 0.97 | 1.28 | 1.03 | 0.93 |
| 5.85 | 1.01 | 0.96 | 0.95 | 1.11 | 1.04 | 0.89 |
| 5.95 | 0.94 | 0.98 | 1.00 | 1.17 | 1.02 | 0.84 |

At 2000 K:

| r (Å) | O–O | O–Ge | O–Po | Ge–Ge | Ge–Po | Po–Po |
| --- | --- | --- | --- | --- | --- | --- |
| 1.55 | 0 | 0.51 | 0 | 0 | 0 | 0 |
| 1.65 | 0 | 5.84 | 0 | 0 | 0 | 0 |
| 1.75 | 0 | 12.14 | 0.01 | 0 | 0 | 0 |
| 1.85 | 0 | 8.49 | 0.30 | 0 | 0 | 0 |
| 1.95 | 0 | 3.44 | 1.45 | 0 | 0 | 0 |
| 2.05 | 0.01 | 1.20 | 2.75 | 0 | 0 | 0 |
| 2.15 | 0.03 | 0.47 | 2.72 | 0 | 0 | 0 |
| 2.25 | 0.16 | 0.21 | 2.10 | 0 | 0 | 0 |
| 2.35 | 0.35 | 0.17 | 1.45 | 0 | 0.01 | 0 |
| 2.45 | 0.80 | 0.09 | 1.13 | 0.04 | 0 | 0 |
| 2.55 | 1.40 | 0.10 | 0.89 | 0.07 | 0.09 | 0.02 |
| 2.65 | 1.97 | 0.13 | 0.72 | 0.24 | 0.12 | 0.16 |
| 2.75 | 2.47 | 0.17 | 0.62 | 0.41 | 0.18 | 0.57 |
| 2.85 | 2.71 | 0.23 | 0.63 | 0.97 | 0.21 | 0.99 |
| 2.95 | 2.53 | 0.29 | 0.60 | 1.80 | 0.33 | 1.32 |
| 3.05 | 2.03 | 0.34 | 0.58 | 2.53 | 0.60 | 1.63 |
| 3.15 | 1.70 | 0.44 | 0.60 | 3.20 | 0.83 | 1.34 |
| 3.25 | 1.30 | 0.57 | 0.67 | 3.11 | 1.24 | 1.26 |
| 3.35 | 1.02 | 0.67 | 0.71 | 2.88 | 1.53 | 1.31 |
| 3.45 | 0.81 | 0.72 | 0.79 | 1.90 | 1.80 | 1.10 |
| 3.55 | 0.72 | 0.83 | 0.80 | 1.14 | 1.89 | 1.21 |
| 3.65 | 0.67 | 0.97 | 0.78 | 0.65 | 1.83 | 1.38 |
| 3.75 | 0.66 | 1.04 | 0.86 | 0.40 | 1.73 | 1.41 |
| 3.85 | 0.68 | 1.14 | 0.89 | 0.37 | 1.40 | 1.32 |
| 3.95 | 0.65 | 1.20 | 0.98 | 0.34 | 1.26 | 1.34 |
| 4.05 | 0.68 | 1.29 | 0.95 | 0.42 | 1.06 | 1.30 |
| 4.15 | 0.70 | 1.42 | 0.99 | 0.54 | 0.92 | 1.27 |
| 4.25 | 0.77 | 1.43 | 1.00 | 0.54 | 0.95 | 1.23 |
| 4.35 | 0.82 | 1.52 | 1.07 | 0.54 | 0.91 | 1.13 |
| 4.45 | 0.89 | 1.43 | 1.06 | 0.63 | 0.94 | 1.16 |
| 4.55 | 0.89 | 1.39 | 1.13 | 0.76 | 0.87 | 0.97 |
| 4.65 | 0.97 | 1.23 | 1.20 | 0.81 | 0.97 | 1.00 |
| 4.75 | 0.98 | 1.09 | 1.14 | 0.88 | 0.94 | 0.81 |
| 4.85 | 1.07 | 0.93 | 1.11 | 0.94 | 0.86 | 0.91 |
| 4.95 | 1.08 | 0.86 | 1.13 | 0.97 | 0.94 | 0.97 |
| 5.05 | 1.14 | 0.78 | 1.07 | 0.98 | 0.88 | 1.00 |
| 5.15 | 1.19 | 0.80 | 1.03 | 1.09 | 0.88 | 0.85 |
| 5.25 | 1.24 | 0.78 | 1.03 | 0.99 | 0.95 | 0.89 |
| 5.35 | 1.19 | 0.82 | 0.98 | 1.09 | 1.04 | 0.71 |
| 5.45 | 1.21 | 0.86 | 0.94 | 1.23 | 1.05 | 0.83 |
| 5.55 | 1.14 | 0.90 | 0.97 | 1.14 | 1.01 | 0.92 |
| 5.65 | 1.11 | 0.91 | 0.98 | 1.07 | 1.03 | 0.80 |
| 5.75 | 1.07 | 0.96 | 0.91 | 1.17 | 0.98 | 0.89 |
| 5.85 | 1.03 | 1.00 | 0.96 | 1.14 | 1.09 | 0.91 |
| 5.95 | 0.99 | 0.99 | 0.94 | 1.08 | 0.99 | 0.85 |

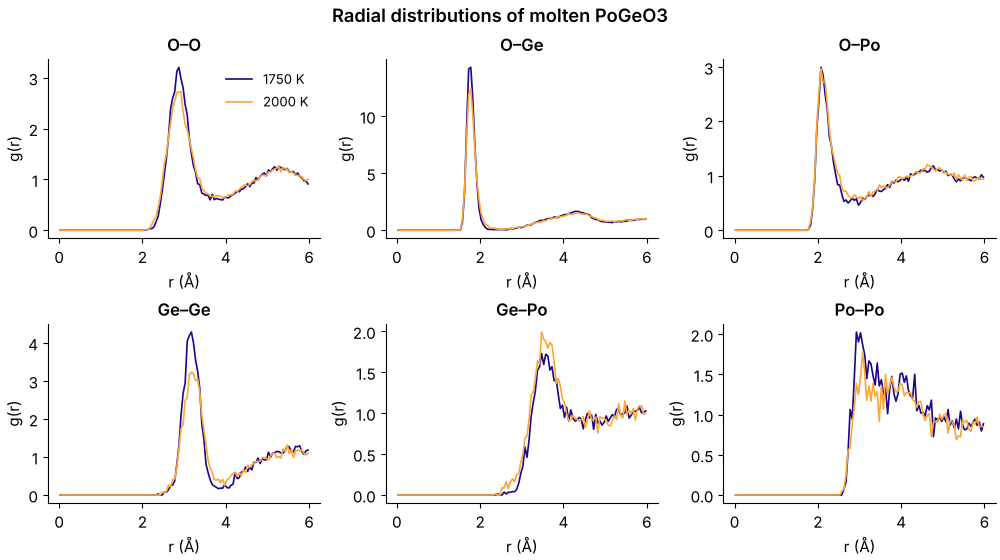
The radial distribution of each pair of elements in molten PoGeO3, at 1750 and 2000 K.

The number of neighbours is the integral of 4πr²ρ g(r) out to the minimum after the first peak, on the finer steps. A peak under 0.8 doesn't count, and a pair is left out unless g(r), smoothed, then falls to under 1 and under 0.6 of the peak within the range gathered.

| T (K) | Pair | Peak (Å) | Height | Minimum (Å) | Of the second round the first | Of the first round the second |
| --- | --- | --- | --- | --- | --- | --- |
| 1750 | O–O | 2.88 | 3.2 | 3.85 | 7.41 | 7.41 |
| 2000 | O–O | 2.93 | 2.7 | 3.95 | 7.66 | 7.66 |
| 1750 | O–Ge | 1.78 | 14.3 | 2.45 | 1.35 | 4.04 |
| 2000 | O–Ge | 1.78 | 12.4 | 2.55 | 1.32 | 3.95 |
| 1750 | O–Po | 2.08 | 3.0 | 3.00 | 0.93 | 2.78 |
| 2000 | O–Po | 2.08 | 3.0 | 3.10 | 1.08 | 3.24 |
| 1750 | Ge–Ge | 3.18 | 4.3 | 3.85 | 2.71 | 2.71 |
| 2000 | Ge–Ge | 3.18 | 3.2 | 4.00 | 2.61 | 2.61 |
| 1750 | Ge–Po | 3.48 | 1.7 | 4.95 | 4.15 | 4.15 |
| 2000 | Ge–Po | 3.48 | 2.0 | 5.10 | 4.92 | 4.92 |
| 1750 | Po–Po | 2.93 | 2.0 | 5.30 | 6.31 | 6.31 |
| 2000 | Po–Po | 3.08 | 1.8 | 5.40 | 6.14 | 6.14 |

## Diffusion

The mean squared displacement of O, in Å²:

| Time (ps) | 1750 K | 2000 K |
| --- | --- | --- |
| 0.1 | 0.52 | 0.67 |
| 0.2 | 0.85 | 1.13 |
| 0.3 | 1.12 | 1.50 |
| 0.5 | 1.51 | 2.13 |
| 0.7 | 1.79 | 2.67 |
| 1.1 | 2.22 | 3.62 |
| 1.7 | 2.73 | 4.93 |
| 2.5 | 3.49 | 6.67 |
| 3.8 | 4.60 | 9.13 |
| 5.0 | 5.58 | 11.47 |
| 6.2 | 6.50 | 13.61 |
| 7.5 | 7.54 | 15.57 |
| 8.8 | 8.41 | 18.13 |
| 10.0 | 9.12 | 20.38 |

The mean squared displacement of Ge, in Å²:

| Time (ps) | 1750 K | 2000 K |
| --- | --- | --- |
| 0.1 | 0.20 | 0.26 |
| 0.2 | 0.38 | 0.52 |
| 0.3 | 0.53 | 0.74 |
| 0.5 | 0.73 | 1.10 |
| 0.7 | 0.87 | 1.41 |
| 1.1 | 1.06 | 1.94 |
| 1.7 | 1.28 | 2.68 |
| 2.5 | 1.62 | 3.62 |
| 3.8 | 2.13 | 4.85 |
| 5.0 | 2.60 | 6.23 |
| 6.2 | 2.97 | 7.49 |
| 7.5 | 3.44 | 8.80 |
| 8.8 | 3.93 | 10.30 |
| 10.0 | 4.25 | 11.81 |

The mean squared displacement of Po, in Å²:

| Time (ps) | 1750 K | 2000 K |
| --- | --- | --- |
| 0.1 | 0.16 | 0.20 |
| 0.2 | 0.48 | 0.59 |
| 0.3 | 0.81 | 1.03 |
| 0.5 | 1.44 | 1.92 |
| 0.7 | 1.98 | 2.77 |
| 1.1 | 2.84 | 4.29 |
| 1.7 | 3.88 | 6.36 |
| 2.5 | 5.09 | 9.06 |
| 3.8 | 6.96 | 13.45 |
| 5.0 | 8.67 | 17.37 |
| 6.2 | 10.21 | 21.01 |
| 7.5 | 11.81 | 24.30 |
| 8.8 | 13.50 | 28.71 |
| 10.0 | 15.11 | 30.76 |

D is a sixth of the slope between a tenth and four tenths of the run, with an error from resampling the atoms. The table has it in 10⁻⁵ cm²/s, which is a tenth of an Å²/ps.

| Element | 1750 K | 2000 K |
| --- | --- | --- |
| O | 1.26 ± 0.13 | 3.01 ± 0.23 |
| Ge | 0.59 ± 0.08 | 1.81 ± 0.22 |
| Po | 2.20 ± 0.34 | 4.88 ± 0.59 |

## Ionic conductivity

If the ions moved independently with their nominal charges, σ would be Σ N q² D / (V kT), which is 16.02 S/cm when q is in e, D in Å²/ps, V in Å³ and kT in eV. At 1750 K that is 16.02 × (96 × 2² × 0.1259 + 32 × 4² × 0.0588 + 32 × 2² × 0.2203)/(3255 × 0.1508) = 3.48 S/cm. Ions that are bound in a complex move together and carry less. So the second value uses the growth of the squared total dipole, Σ q r, between 1 and 3 ps, in the place of 6 t Σ N q² D. Its error is from five blocks.

| T (K) | Independent (S/cm) | Dipole's growth over 6 t V (e²/Å ps) | Together (S/cm) |
| --- | --- | --- | --- |
| 1750 | 3.48 ± 0.26 | 1.25e-2 ± 4.47e-3 | 1.33 ± 0.48 |
| 2000 | 7.74 ± 0.46 | 4.59e-2 ± 1.01e-2 | 4.27 ± 0.94 |

## Viscosity

The viscosity is V/kT times the integral of a shear stress's correlation with itself. Five independent shear stresses were followed, each in two halves of the run, and the error is the standard error of those ten. The table has the integral in mPa s against its upper limit.

| Limit (ps) | 1750 K | 2000 K |
| --- | --- | --- |
| 0.2 | 1.89 ± 0.17 | 1.67 ± 0.16 |
| 0.4 | 2.45 ± 0.35 | 2.22 ± 0.26 |
| 0.6 | 2.90 ± 0.52 | 2.64 ± 0.38 |
| 0.8 | 3.36 ± 0.72 | 2.88 ± 0.46 |
| 1.0 | 3.78 ± 0.96 | 2.86 ± 0.54 |
| 1.2 | 4.03 ± 1.17 | 2.91 ± 0.59 |
| 1.4 | 4.49 ± 1.44 | 2.98 ± 0.62 |
| 1.6 | 4.87 ± 1.63 | 3.01 ± 0.64 |
| 1.8 | 5.20 ± 1.80 | 3.00 ± 0.70 |
| 2.0 | 5.61 ± 1.99 | 2.93 ± 0.73 |
| 2.2 | 5.98 ± 2.18 | 3.07 ± 0.76 |
| 2.4 | 6.28 ± 2.40 | 2.99 ± 0.80 |
| 2.6 | 6.48 ± 2.55 | 3.07 ± 0.84 |
| 2.8 | 6.81 ± 2.76 | 3.11 ± 0.84 |
| 3.0 | 7.17 ± 2.93 | 3.16 ± 0.93 |
| 3.2 | 7.66 ± 3.09 | 3.19 ± 1.01 |
| 3.4 | 8.16 ± 3.26 | 3.12 ± 1.07 |
| 3.6 | 8.43 ± 3.43 | 3.16 ± 1.11 |
| 3.8 | 8.65 ± 3.64 | 2.99 ± 1.19 |
| 4.0 | 9.05 ± 3.86 | 2.77 ± 1.24 |

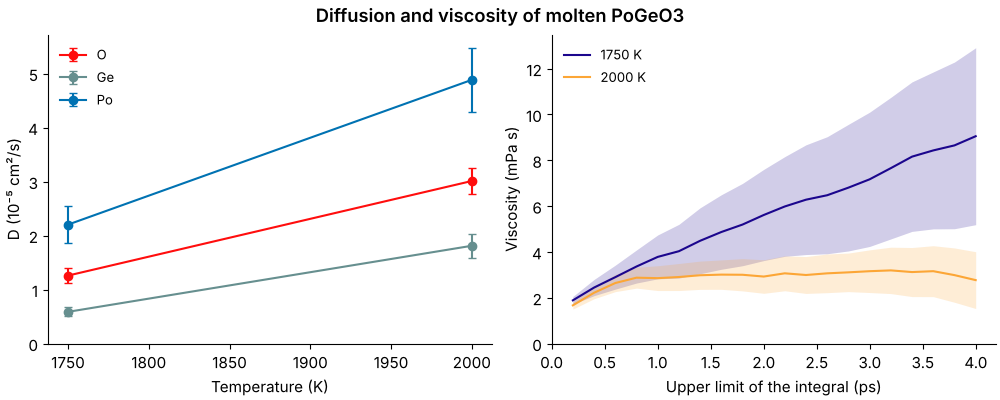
Each element's diffusion coefficient in molten PoGeO3 against temperature (left), and the Green–Kubo integral of its shear stress with its standard error (right). Its noise grows with the limit, so a viscosity is read from the first stretch that rises by under 15%, if there is one, and leaves out any later drift.

Noise grows with the limit, so the value taken is the mean over the first stretch, from 0.6, 1, 1.4 or 2 ps to twice that, in which the integral rises by under 15%. Half that stretch's change is added to its error in quadrature. Failing such a stretch the last is used, and gives only a lower limit if the rise is larger than the error. At 1750 K it is 7.30 ± 3.39 mPa s, from 2 to 4 ps. At 2000 K it is 2.82 ± 0.51 mPa s, from 0.6 to 1.2 ps.
